# Photoelasticity: K3RbV8Ag3AuO24, polymorph F1

The nominal charges in K3RbV8Ag3AuO24 are K +1, Rb +1, V +5, Ag +1, Au +1 and O -2.

## Ordering F1-1 (C2)

It stands for 91% of the polymorph at 300 K. Its modes are its own, so what follows isn't averaged with other orderings.

The modes are from r²SCAN+rVV10, and the response to a field from r²SCAN, in our DFT code.

A strain changes the refractive indices. The photoelastic tensor p is the slope of the inverse of ε∞ against the strain.

The relaxed cell was strained in each of the six ways, in both senses, with the atoms held at their fractional places. The stress in GPa, positive in tension, and the forces in eV/Å are from r²SCAN+rVV10 on a mesh of 4×4×3 k-points. ε∞ is from r²SCAN on a mesh of 3×3×2. Shears are engineering strains, and tensors are listed as xx, yy, zz, yz, xz and xy. Our DFT code returned:

```
strain xx +1%
stress 2.9711 0.9171 0.6638 0.0000 0.3165 0.0000
ε∞ 4.394812 4.131653 4.100863 0.000000 0.270806 0.000000
O1 0.07984 -0.01202 -0.02141
O2 -0.06129 0.00519 0.00445
O3 0.06129 0.00519 -0.00445
O4 -0.07652 -0.01138 0.03786
O5 -0.57968 -0.04257 -0.06329
O6 0.61481 -0.07176 0.08931
O7 -0.61481 -0.07176 -0.08931
O8 0.52770 0.02080 0.10185
O9 -0.02135 -0.12001 -0.02167
O10 -0.22284 0.11551 0.01675
O11 0.22284 0.11551 -0.01675
O12 0.07597 -0.15926 0.02729
O13 0.07652 -0.01138 -0.03786
O14 -0.07948 0.00852 0.03460
O15 -0.07597 -0.15926 -0.02729
O16 0.03875 0.13287 0.02808
O17 -0.52770 0.02080 -0.10185
O18 0.53237 0.00340 0.10941
O19 0.07948 0.00852 -0.03460
O20 -0.07984 -0.01202 0.02141
O21 0.57968 -0.04257 0.06329
O22 -0.53237 0.00340 -0.10941
O23 -0.03875 0.13287 -0.02808
O24 0.02135 -0.12001 0.02167
K1 -0.00304 -0.01556 -0.00632
K2 0.00304 -0.01556 0.00632
K3 0.00000 0.02030 0.00000
V1 0.47093 0.13590 0.05231
V2 -0.52180 0.01180 -0.11982
V3 0.52180 0.01180 0.11982
V4 -0.45206 0.02964 -0.13640
V5 0.45206 0.02964 0.13640
V6 -0.43500 -0.06522 -0.13048
V7 0.43500 -0.06522 0.13048
V8 -0.47093 0.13590 -0.05231
Rb1 0.00000 0.01141 0.00000
Ag1 0.00728 0.04142 -0.00624
Ag2 -0.00728 0.04142 0.00624
Ag3 0.00000 -0.04111 0.00000
Au1 0.00000 -0.00520 0.00000

strain xx -1%
stress -3.2270 -0.9699 -0.6928 0.0000 -0.3478 0.0000
ε∞ 4.348703 4.158677 4.091832 0.000000 0.260871 0.000000
O1 -0.08074 0.01547 0.02720
O2 0.05718 -0.00779 -0.00154
O3 -0.05718 -0.00779 0.00154
O4 0.07806 0.01483 -0.04192
O5 0.62822 0.04873 0.06885
O6 -0.66706 0.08118 -0.09840
O7 0.66706 0.08118 0.09840
O8 -0.57105 -0.02161 -0.11275
O9 0.01726 0.11799 0.02425
O10 0.26100 -0.11487 -0.01658
O11 -0.26100 -0.11487 0.01658
O12 -0.07385 0.16033 -0.02860
O13 -0.07806 0.01483 0.04192
O14 0.08004 -0.01001 -0.03639
O15 0.07385 0.16033 0.02860
O16 -0.03557 -0.13349 -0.02921
O17 0.57105 -0.02161 0.11275
O18 -0.57772 -0.00545 -0.12104
O19 -0.08004 -0.01001 0.03639
O20 0.08074 0.01547 -0.02720
O21 -0.62822 0.04873 -0.06885
O22 0.57772 -0.00545 0.12104
O23 0.03557 -0.13349 0.02921
O24 -0.01726 0.11799 -0.02425
K1 0.00382 0.01652 0.00615
K2 -0.00382 0.01652 -0.00615
K3 0.00000 -0.02146 0.00000
V1 -0.52310 -0.14249 -0.06027
V2 0.57262 -0.01888 0.13430
V3 -0.57262 -0.01888 -0.13430
V4 0.49646 -0.02698 0.15121
V5 -0.49646 -0.02698 -0.15121
V6 0.48070 0.06523 0.14346
V7 -0.48070 0.06523 -0.14346
V8 0.52310 -0.14249 0.06027
Rb1 0.00000 -0.01274 0.00000
Ag1 -0.00732 -0.04365 0.00442
Ag2 0.00732 -0.04365 -0.00442
Ag3 0.00000 0.04249 0.00000
Au1 0.00000 0.00159 0.00000

strain yy +1%
stress 0.9006 2.4213 0.7961 0.0000 0.0429 0.0000
ε∞ 4.341811 4.156577 4.095035 0.000000 0.263264 0.000000
O1 0.06898 0.02845 0.02096
O2 -0.07569 -0.00880 -0.02161
O3 0.07569 -0.00880 0.02161
O4 -0.06905 0.04812 -0.01833
O5 -0.06833 -0.04818 -0.02001
O6 0.05916 -0.02343 0.00669
O7 -0.05916 -0.02343 -0.00669
O8 0.04409 -0.01056 0.01072
O9 -0.10819 -0.50800 -0.10335
O10 0.05559 0.41960 0.04561
O11 -0.05559 0.41960 -0.04561
O12 0.16552 -0.44851 0.05855
O13 0.06905 0.04812 0.01833
O14 -0.06907 -0.05161 -0.02882
O15 -0.16552 -0.44851 -0.05855
O16 0.12859 0.48936 0.08839
O17 -0.04409 -0.01056 -0.01072
O18 0.04595 0.02680 0.01445
O19 0.06907 -0.05161 0.02882
O20 -0.06898 0.02845 -0.02096
O21 0.06833 -0.04818 0.02001
O22 -0.04595 0.02680 -0.01445
O23 -0.12859 0.48936 -0.08839
O24 0.10819 -0.50800 0.10335
K1 0.01457 -0.01315 -0.00472
K2 -0.01457 -0.01315 0.00472
K3 0.00000 0.01138 0.00000
V1 -0.15977 0.34210 -0.05648
V2 0.10100 -0.30095 0.04653
V3 -0.10100 -0.30095 -0.04653
V4 0.13077 0.39336 0.11680
V5 -0.13077 0.39336 -0.11680
V6 0.15443 -0.37205 0.09045
V7 -0.15443 -0.37205 -0.09045
V8 0.15977 0.34210 0.05648
Rb1 0.00000 0.01269 0.00000
Ag1 -0.00668 -0.01686 -0.00602
Ag2 0.00668 -0.01686 0.00602
Ag3 0.00000 0.01984 0.00000
Au1 0.00000 0.06464 0.00000

strain yy -1%
stress -0.9872 -2.5808 -0.8327 0.0000 -0.0532 0.0000
ε∞ 4.402345 4.134181 4.097919 0.000000 0.268265 0.000000
O1 -0.07052 -0.02878 -0.01975
O2 0.07396 0.00714 0.02602
O3 -0.07396 0.00714 -0.02602
O4 0.07114 -0.04935 0.01993
O5 0.06255 0.05144 0.01894
O6 -0.06035 0.02679 -0.00568
O7 0.06035 0.02679 0.00568
O8 -0.03997 0.01102 -0.01026
O9 0.11767 0.54270 0.11607
O10 -0.06084 -0.45825 -0.05070
O11 0.06084 -0.45825 0.05070
O12 -0.17995 0.47529 -0.06464
O13 -0.07114 -0.04935 -0.01993
O14 0.07038 0.05469 0.03293
O15 0.17995 0.47529 0.06464
O16 -0.14051 -0.52290 -0.09761
O17 0.03997 0.01102 0.01026
O18 -0.04356 -0.02885 -0.01456
O19 -0.07038 0.05469 -0.03293
O20 0.07052 -0.02878 0.01975
O21 -0.06255 0.05144 -0.01894
O22 0.04356 -0.02885 0.01456
O23 0.14051 -0.52290 0.09761
O24 -0.11767 0.54270 -0.11607
K1 -0.01488 0.01522 0.00480
K2 0.01488 0.01522 -0.00480
K3 0.00000 -0.01300 0.00000
V1 0.17881 -0.37079 0.06238
V2 -0.10884 0.34016 -0.05174
V3 0.10884 0.34016 0.05174
V4 -0.14635 -0.43089 -0.13022
V5 0.14635 -0.43089 0.13022
V6 -0.17022 0.40604 -0.10306
V7 0.17022 0.40604 0.10306
V8 -0.17881 -0.37079 -0.06238
Rb1 0.00000 -0.01554 0.00000
Ag1 0.00807 0.01494 0.00441
Ag2 -0.00807 0.01494 -0.00441
Ag3 0.00000 -0.01882 0.00000
Au1 0.00000 -0.06385 0.00000

strain zz +1%
stress 0.6462 0.7837 1.8558 0.0000 -0.0884 0.0000
ε∞ 4.334121 4.111504 4.089389 0.000000 0.250278 0.000000
O1 0.15107 0.02521 0.03421
O2 -0.15028 -0.01357 -0.05156
O3 0.15028 -0.01357 0.05156
O4 -0.14255 0.02665 -0.00306
O5 -0.02902 0.00483 -0.00081
O6 0.06580 -0.02258 0.00588
O7 -0.06580 -0.02258 -0.00588
O8 0.04982 0.00669 0.01175
O9 -0.01920 -0.05230 -0.02445
O10 0.00719 0.03868 0.02184
O11 -0.00719 0.03868 -0.02184
O12 0.02515 -0.03404 0.02503
O13 0.14255 0.02665 0.00306
O14 -0.14815 -0.03603 -0.02188
O15 -0.02515 -0.03404 -0.02503
O16 0.01637 0.04354 0.02015
O17 -0.04982 0.00669 -0.01175
O18 0.04982 -0.00056 0.01448
O19 0.14815 -0.03603 0.02188
O20 -0.15107 0.02521 -0.03421
O21 0.02902 0.00483 0.00081
O22 -0.04982 -0.00056 -0.01448
O23 -0.01637 0.04354 -0.02015
O24 0.01920 -0.05230 0.02445
K1 -0.01397 0.01011 0.00278
K2 0.01397 0.01011 -0.00278
K3 0.00000 -0.01719 0.00000
V1 -0.13467 -0.21592 -0.06955
V2 0.11888 0.22412 0.02771
V3 -0.11888 0.22412 -0.02771
V4 0.12110 -0.19331 0.02130
V5 -0.12110 -0.19331 -0.02130
V6 0.11923 0.19729 0.04219
V7 -0.11923 0.19729 -0.04219
V8 0.13467 -0.21592 0.06955
Rb1 0.00000 -0.01599 0.00000
Ag1 0.00785 -0.00261 -0.00835
Ag2 -0.00785 -0.00261 0.00835
Ag3 0.00000 -0.00274 0.00000
Au1 0.00000 0.02343 0.00000

strain zz -1%
stress -0.7110 -0.8457 -1.9567 0.0000 0.0885 0.0000
ε∞ 4.410951 4.179795 4.104879 0.000000 0.281955 0.000000
O1 -0.16269 -0.02797 -0.03704
O2 0.15797 0.01548 0.06210
O3 -0.15797 0.01548 -0.06210
O4 0.15364 -0.02830 0.00430
O5 0.02508 -0.00455 -0.00236
O6 -0.06589 0.02614 -0.00169
O7 0.06589 0.02614 0.00169
O8 -0.04615 -0.00668 -0.00715
O9 0.01729 0.04929 0.02626
O10 -0.00432 -0.03982 -0.02252
O11 0.00432 -0.03982 0.02252
O12 -0.02439 0.03188 -0.02535
O13 -0.15364 -0.02830 -0.00430
O14 0.15916 0.04076 0.02738
O15 0.02439 0.03188 0.02535
O16 -0.01466 -0.04233 -0.01978
O17 0.04615 -0.00668 0.00715
O18 -0.04834 -0.00031 -0.01054
O19 -0.15916 0.04076 -0.02738
O20 0.16269 -0.02797 0.03704
O21 -0.02508 -0.00455 0.00236
O22 0.04834 -0.00031 0.01054
O23 0.01466 -0.04233 0.01978
O24 -0.01729 0.04929 -0.02626
K1 0.01650 -0.00940 -0.00362
K2 -0.01650 -0.00940 0.00362
K3 0.00000 0.01727 0.00000
V1 0.14664 0.23472 0.07735
V2 -0.13036 -0.24275 -0.03304
V3 0.13036 -0.24275 0.03304
V4 -0.13498 0.21130 -0.02560
V5 0.13498 0.21130 0.02560
V6 -0.13067 -0.21588 -0.05114
V7 0.13067 -0.21588 0.05114
V8 -0.14664 0.23472 -0.07735
Rb1 0.00000 0.01493 0.00000
Ag1 -0.00794 0.00157 0.00686
Ag2 0.00794 0.00157 -0.00686
Ag3 0.00000 0.00365 0.00000
Au1 0.00000 -0.02220 0.00000

strain yz +2%
stress -0.0249 -0.0248 -0.0486 1.4112 0.0055 0.0499
ε∞ 4.371841 4.145897 4.097175 0.016579 0.265744 0.010473
O1 0.14827 0.07429 0.05167
O2 -0.14995 -0.03945 -0.03704
O3 -0.16239 0.03841 -0.04546
O4 0.14697 -0.07416 0.05883
O5 -0.02033 -0.00960 0.02748
O6 -0.01535 0.01920 -0.04120
O7 -0.01652 -0.01489 -0.04475
O8 0.01181 0.01586 0.03683
O9 -0.05425 -0.18864 -0.08656
O10 0.01516 0.08722 0.04252
O11 0.01164 -0.08795 0.04033
O12 -0.04713 0.11078 -0.06046
O13 0.13253 0.06483 0.04932
O14 -0.13145 -0.09111 -0.06405
O15 -0.04795 -0.11102 -0.06183
O16 0.05275 0.15712 0.08066
O17 0.00817 -0.01652 0.03384
O18 0.00438 0.01594 -0.02857
O19 -0.14402 0.10216 -0.07776
O20 0.16216 -0.08042 0.05900
O21 -0.01629 0.00875 0.03076
O22 0.00250 -0.01568 -0.03123
O23 0.05268 -0.16054 0.07943
O24 -0.05376 0.19128 -0.08755
K1 0.03542 -0.01148 0.00277
K2 0.03506 0.00964 0.00235
K3 -0.04072 0.00082 -0.01738
V1 0.14622 -0.14642 -0.46536
V2 -0.06532 0.12046 0.50464
V3 -0.04929 -0.13838 0.51185
V4 0.12973 0.29757 -0.44242
V5 0.14852 -0.27966 -0.42940
V6 -0.16836 0.23161 0.43071
V7 -0.15126 -0.25168 0.44429
V8 0.12943 0.17094 -0.47055
Rb1 -0.03302 0.00021 -0.02192
Ag1 -0.02257 -0.00882 -0.01391
Ag2 -0.02221 0.00847 -0.01139
Ag3 0.02520 -0.00028 0.00658
Au1 0.01353 0.00105 0.04491

strain yz -2%
stress -0.0249 -0.0248 -0.0486 -1.4112 0.0055 -0.0499
ε∞ 4.371841 4.145897 4.097175 -0.016579 0.265744 -0.010473
O1 -0.16216 -0.08042 -0.05900
O2 0.16239 0.03841 0.04546
O3 0.14995 -0.03945 0.03704
O4 -0.13253 0.06483 -0.04932
O5 0.01629 0.00875 -0.03076
O6 0.01652 -0.01489 0.04475
O7 0.01535 0.01920 0.04120
O8 -0.00817 -0.01652 -0.03384
O9 0.05376 0.19128 0.08755
O10 -0.01164 -0.08795 -0.04033
O11 -0.01516 0.08722 -0.04252
O12 0.04795 -0.11102 0.06183
O13 -0.14697 -0.07416 -0.05883
O14 0.14402 0.10216 0.07776
O15 0.04713 0.11078 0.06046
O16 -0.05268 -0.16054 -0.07943
O17 -0.01181 0.01586 -0.03683
O18 -0.00250 -0.01568 0.03123
O19 0.13145 -0.09111 0.06405
O20 -0.14827 0.07429 -0.05167
O21 0.02033 -0.00960 -0.02748
O22 -0.00438 0.01594 0.02857
O23 -0.05275 0.15712 -0.08066
O24 0.05425 -0.18864 0.08656
K1 -0.03506 0.00964 -0.00235
K2 -0.03542 -0.01148 -0.00277
K3 0.04072 0.00082 0.01738
V1 -0.12943 0.17094 0.47055
V2 0.04929 -0.13838 -0.51185
V3 0.06532 0.12046 -0.50464
V4 -0.14852 -0.27966 0.42940
V5 -0.12973 0.29757 0.44242
V6 0.15126 -0.25168 -0.44429
V7 0.16836 0.23161 -0.43071
V8 -0.14622 -0.14642 0.46536
Rb1 0.03302 0.00021 0.02192
Ag1 0.02221 0.00847 0.01139
Ag2 0.02257 -0.00882 0.01391
Ag3 -0.02520 -0.00028 -0.00658
Au1 -0.01353 0.00105 -0.04491

strain xz +2%
stress 0.6346 0.0807 -0.2003 0.0000 0.9060 0.0000
ε∞ 4.393218 4.162136 4.097016 0.000000 0.280153 0.000000
O1 -0.08524 0.07878 0.17499
O2 0.02921 -0.07319 -0.15244
O3 -0.02921 -0.07319 0.15244
O4 0.10921 0.05992 -0.17068
O5 -0.15118 -0.02080 -0.07224
O6 0.24836 -0.02425 0.10564
O7 -0.24836 -0.02425 -0.10564
O8 0.25256 0.01006 0.10671
O9 -0.01729 -0.07377 -0.04072
O10 0.00223 0.03234 0.02717
O11 -0.00223 0.03234 -0.02717
O12 0.02852 -0.06422 0.04813
O13 -0.10921 0.05992 0.17068
O14 0.10623 -0.06003 -0.17458
O15 -0.02852 -0.06422 -0.04813
O16 0.02263 0.07690 0.03873
O17 -0.25256 0.01006 -0.10671
O18 0.25797 0.00765 0.10936
O19 -0.10623 -0.06003 0.17458
O20 0.08524 0.07878 -0.17499
O21 0.15118 -0.02080 0.07224
O22 -0.25797 0.00765 -0.10936
O23 -0.02263 0.07690 -0.03873
O24 0.01729 -0.07377 0.04072
K1 -0.01334 0.01676 -0.02982
K2 0.01334 0.01676 0.02982
K3 0.00000 -0.01601 0.00000
V1 0.15985 0.13801 -0.11090
V2 -0.33448 -0.05946 0.13541
V3 0.33448 -0.05946 -0.13541
V4 -0.33983 0.15170 0.13733
V5 0.33983 0.15170 -0.13733
V6 -0.33466 -0.17437 0.12202
V7 0.33466 -0.17437 -0.12202
V8 -0.15985 0.13801 0.11090
Rb1 0.00000 -0.01578 0.00000
Ag1 0.00190 0.00600 0.00461
Ag2 -0.00190 0.00600 -0.00461
Ag3 0.00000 -0.00999 0.00000
Au1 0.00000 -0.01436 0.00000

strain xz -2%
stress -0.6913 -0.1107 0.1538 0.0000 -0.8965 0.0000
ε∞ 4.351751 4.129345 4.094777 0.000000 0.252231 0.000000
O1 0.07069 -0.07076 -0.16241
O2 -0.02402 0.06854 0.15358
O3 0.02402 0.06854 -0.15358
O4 -0.09549 -0.05204 0.16033
O5 0.14589 0.02347 0.06838
O6 -0.25453 0.02578 -0.09908
O7 0.25453 0.02578 0.09908
O8 -0.25844 -0.00847 -0.10257
O9 0.01733 0.07196 0.04212
O10 -0.00290 -0.03314 -0.02804
O11 0.00290 -0.03314 0.02804
O12 -0.02902 0.06249 -0.04812
O13 0.09549 -0.05204 -0.16033
O14 -0.09198 0.05363 0.16551
O15 0.02902 0.06249 0.04812
O16 -0.02289 -0.07696 -0.03798
O17 0.25844 -0.00847 0.10257
O18 -0.26468 -0.01025 -0.10645
O19 0.09198 0.05363 -0.16551
O20 -0.07069 -0.07076 0.16241
O21 -0.14589 0.02347 -0.06838
O22 0.26468 -0.01025 0.10645
O23 0.02289 -0.07696 0.03798
O24 -0.01733 0.07196 -0.04212
K1 0.01448 -0.01991 0.03178
K2 -0.01448 -0.01991 -0.03178
K3 0.00000 0.01863 0.00000
V1 -0.14580 -0.13393 0.10677
V2 0.32845 0.05124 -0.12862
V3 -0.32845 0.05124 0.12862
V4 0.33089 -0.14513 -0.12847
V5 -0.33089 -0.14513 0.12847
V6 0.32654 0.16792 -0.11539
V7 -0.32654 0.16792 0.11539
V8 0.14580 -0.13393 -0.10677
Rb1 0.00000 0.01910 0.00000
Ag1 -0.00250 -0.00697 -0.00806
Ag2 0.00250 -0.00697 0.00806
Ag3 0.00000 0.01046 0.00000
Au1 0.00000 0.01689 0.00000

strain xy +2%
stress -0.0285 -0.0461 -0.0092 0.0499 -0.0006 1.1871
ε∞ 4.373837 4.146759 4.097415 -0.001937 0.266230 -0.012250
O1 -0.04830 0.12179 0.11797
O2 0.01409 -0.11158 -0.08735
O3 0.01572 0.10819 -0.08874
O4 -0.02807 -0.08599 0.06393
O5 -0.07349 -0.02999 -0.02528
O6 -0.12523 0.06770 -0.01198
O7 -0.12675 -0.06088 -0.01296
O8 0.04920 0.03795 -0.00029
O9 -0.13104 -0.24193 -0.05706
O10 0.04290 0.13433 0.01774
O11 0.04382 -0.13918 0.01967
O12 -0.21374 0.35119 -0.05799
O13 -0.03175 0.09004 0.06851
O14 0.03737 -0.10913 -0.09473
O15 -0.20621 -0.32905 -0.05195
O16 0.15650 0.27795 0.06148
O17 0.04150 -0.04026 -0.00105
O18 -0.00394 0.03061 0.00981
O19 0.03496 0.10743 -0.09233
O20 -0.04510 -0.11703 0.11137
O21 -0.06480 0.02852 -0.02525
O22 -0.01063 -0.02899 0.01004
O23 0.15721 -0.29121 0.06750
O24 -0.12917 0.24764 -0.06429
K1 0.01657 0.02178 0.03381
K2 0.01701 -0.01915 0.03338
K3 -0.01093 -0.00156 -0.04733
V1 0.21356 -0.43434 0.12914
V2 0.11903 0.19267 -0.04307
V3 0.12210 -0.19069 -0.04574
V4 -0.01022 0.29813 0.13499
V5 -0.00360 -0.30776 0.13544
V6 -0.06028 0.38474 -0.15213
V7 -0.05167 -0.37138 -0.14989
V8 0.19834 0.41183 0.12723
Rb1 -0.02691 -0.00119 -0.02801
Ag1 -0.00146 0.00271 -0.00982
Ag2 -0.00278 -0.00271 -0.00880
Ag3 0.00103 -0.00039 0.01475
Au1 0.12512 -0.00086 -0.00069

strain xy -2%
stress -0.0285 -0.0461 -0.0092 -0.0499 -0.0006 -1.1871
ε∞ 4.373837 4.146759 4.097415 0.001937 0.266230 0.012250
O1 0.04510 -0.11703 -0.11137
O2 -0.01572 0.10819 0.08874
O3 -0.01409 -0.11158 0.08735
O4 0.03174 0.09004 -0.06851
O5 0.06480 0.02852 0.02525
O6 0.12675 -0.06088 0.01296
O7 0.12523 0.06770 0.01198
O8 -0.04150 -0.04026 0.00105
O9 0.12917 0.24764 0.06429
O10 -0.04382 -0.13918 -0.01967
O11 -0.04290 0.13433 -0.01774
O12 0.20621 -0.32905 0.05195
O13 0.02807 -0.08599 -0.06393
O14 -0.03496 0.10743 0.09233
O15 0.21374 0.35119 0.05799
O16 -0.15721 -0.29121 -0.06750
O17 -0.04920 0.03795 0.00029
O18 0.01063 -0.02899 -0.01004
O19 -0.03737 -0.10913 0.09473
O20 0.04830 0.12179 -0.11797
O21 0.07349 -0.02999 0.02528
O22 0.00394 0.03061 -0.00981
O23 -0.15650 0.27795 -0.06148
O24 0.13104 -0.24193 0.05706
K1 -0.01701 -0.01915 -0.03338
K2 -0.01657 0.02178 -0.03381
K3 0.01093 -0.00156 0.04733
V1 -0.19834 0.41183 -0.12723
V2 -0.12210 -0.19069 0.04574
V3 -0.11903 0.19267 0.04307
V4 0.00360 -0.30776 -0.13544
V5 0.01022 0.29813 -0.13499
V6 0.05167 -0.37138 0.14989
V7 0.06028 0.38474 0.15213
V8 -0.21356 -0.43434 -0.12914
Rb1 0.02691 -0.00119 0.02801
Ag1 0.00278 -0.00271 0.00880
Ag2 0.00146 0.00271 0.00982
Ag3 -0.00103 -0.00039 -0.01475
Au1 -0.12512 -0.00086 0.00069
```

For the strain xx, ε∞ xx has the slope (4.394812 − 4.348703)/0.02 = 2.3054. The slope of the inverse is −ε∞⁻¹ (slope) ε∞⁻¹. Here and for the indices, ε∞ is the unstrained one of the permittivity's run, from a mesh of 3×3×2, whose xx, yy, zz, yz, xz and xy are 4.3804, 4.1512, 4.1006, 0.0000, 0.2645, 0.0000. With the light's pairs xx, yy, zz, yz, xz and xy as rows and the strains as columns, and averaged over the symmetry, p with the atoms held is:

```
-0.118   0.157   0.191   0.000  -0.050   0.000
 0.078  -0.065   0.198   0.000  -0.048   0.000
-0.024   0.007   0.036   0.000   0.001   0.000
 0.000   0.000   0.000  -0.047   0.000   0.004
-0.019   0.003   0.073   0.000  -0.036   0.000
 0.000   0.000   0.000  -0.026   0.000   0.033
```

The strain's forces shift the atoms by the inverse of the force constants times those forces, and the Raman tensors turn the shifts into a further change of ε∞, 4π/V times their product. That adds:

```
 0.419   0.223   0.068   0.000   0.087   0.000
 0.372   0.439   0.142   0.000   0.031   0.000
 0.255   0.180   0.082   0.000   0.104   0.000
 0.000   0.000   0.000   0.051   0.000  -0.004
 0.072  -0.006   0.002   0.000   0.071   0.000
 0.000   0.000   0.000   0.011   0.000   0.088
```

So the whole tensor is:

```
 0.301   0.381   0.260   0.000   0.037   0.000
 0.450   0.374   0.340   0.000  -0.016   0.000
 0.231   0.187   0.118   0.000   0.105   0.000
 0.000   0.000   0.000   0.004   0.000   0.000
 0.054  -0.002   0.076   0.000   0.035   0.000
 0.000   0.000   0.000  -0.015   0.000   0.122
```

The strain zz was repeated from a mesh of 4×4×3, which returned these values of ε∞ for its two senses:

```
4.339619 4.114720 4.091759 0.000000 0.248795 0.000000
4.416847 4.183359 4.107783 0.000000 0.280321 0.000000
```

Its largest entry is p₂₁ = 0.450. The entries with the atoms held miss the crystal's symmetry by up to 0.0000, the tests of the frequencies move the ions' part by up to 0.0041, and the Raman tensors' error by up to 0.0122. That repeat moves its column by up to 0.0017. In quadrature, and rounded up, that is ±0.013. The cutoff and the size of the strains weren't tested.

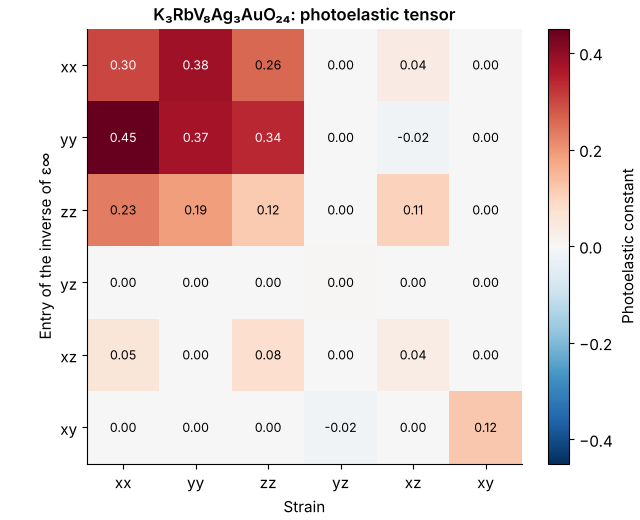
The photoelastic constants of ordering F1-1 (C2), with the atoms free: the change of each entry of the inverse of ε∞ for each strain.

The same stresses and forces give the elastic constants in GPa, with the atoms free:

```
66.2  38.3  29.1   0.0   0.9   0.0
38.3  55.1  24.8   0.0   2.3   0.0
29.1  24.8  96.2   0.0   1.2   0.0
 0.0   0.0   0.0  13.7   0.0  -0.9
 0.9   2.3   1.2   0.0  11.8   0.0
 0.0   0.0   0.0  -0.9   0.0  25.0
```

Their inverse gives the strains for a pressure of 1 GPa as -0.5962, -1.1614, -0.5638, 0.0000, 0.3298, 0.0000%. Through p, ε∞ then changes by 0.14669, 0.15515 and 0.06688 along x, y and z, and over 2n that is 0.03504, 0.03807 and 0.01651 in the index for each GPa.

Sound bends light in proportion to n⁶p²/ρv³. The density ρ is 4240 kg/m³, and the speed v of a compression along each axis, taken as √(C/ρ) with that axis's own constant, is 3951, 3604 and 4765 m/s. With the light's polarisation as rows and the sound's direction as columns, the figures in 10⁻¹⁵ s³/kg are:

```
29.17  61.31  12.35
55.44  50.52  18.04
14.08  12.15   2.09
```

That leaves out the coupling to shear waves along an axis of low symmetry.

The error bars are numerical, and rounded up. They leave out the functional's own error, which is usually the larger, and all effects of temperature.

```
Our DFT code, r²SCAN+rVV10, the stress and forces of a strained cell: 40 atoms (C2 at rest), 4×4×3 k-points, 500 eV, 11 s (median of 12 runs) on one NVIDIA GB200 GPU
Our DFT code, r²SCAN, ε∞ of a strained cell: 40 atoms (C2 at rest), 3×3×2 k-points, 500 eV, 44 s (median of 12 runs) on one NVIDIA GB200 GPU
Our DFT code, r²SCAN, ε∞ of a strained cell, from a finer mesh: 40 atoms (C2 at rest), 4×4×3 k-points, 500 eV, 105 s (median of 2 runs) on one NVIDIA GB200 GPU
```
